# The orderings of LiGaPdI4 on framework F2

The nominal charges in LiGaPdI4 are Li +1, Ga +1, Pd +2 and I -1. This lists ways in which its elements can be arranged on one framework, each relaxed, atoms and cell together. These energies come from a learned interatomic potential, not from DFT, and are for static structures at zero pressure.

Framework F2 was taken from state S13. In its cell of 56 atoms, Li and Pd share sites, which gives 12870 arrangements. With the shared sites taken as alike it has space group P1, and 1 symmetry operations map the cell on itself. 586 distinct ones were relaxed. A lattice cluster expansion proposed most of them, by importance sampling, but every energy is the potential's own. In 355 the atoms left the framework as they relaxed.

The mean cell, in Å and degrees: a 8.495, b 8.490, c 24.022, α 90.4, β 90.0, γ 89.7
Its other atoms, in fractional coordinates:
Ga 0.977 0.305 0.125
Ga 0.995 0.702 0.375
Ga 0.690 0.008 0.005
Ga 0.297 0.997 0.249
Ga 0.006 0.296 0.620
Ga 0.992 0.709 0.888
Ga 0.707 0.002 0.498
Ga 0.299 0.006 0.747
I 0.489 0.245 0.244
I 0.500 0.768 0.494
I 0.731 0.486 0.126
I 0.234 0.495 0.367
I 0.968 0.259 0.246
I 0.274 0.015 0.376
I 0.026 0.737 0.005
I 0.731 0.959 0.122
I 0.740 0.514 0.381
I 0.224 0.495 0.133
I 0.494 0.750 0.256
I 0.508 0.250 0.006
I 0.968 0.731 0.249
I 0.272 0.981 0.123
I 0.743 0.039 0.376
I 0.036 0.253 0.501
I 0.487 0.259 0.747
I 0.519 0.758 0.992
I 0.766 0.489 0.622
I 0.232 0.505 0.872
I 0.974 0.266 0.753
I 0.277 0.025 0.879
I 0.015 0.721 0.504
I 0.729 0.984 0.627
I 0.749 0.518 0.875
I 0.254 0.482 0.627
I 0.498 0.759 0.758
I 0.521 0.258 0.505
I 0.987 0.731 0.744
I 0.262 0.974 0.623
I 0.742 0.041 0.878
I 0.021 0.275 0.001
The shared sites:
1 0.994 0.967 0.438
2 0.025 0.975 0.311
3 0.983 0.028 0.063
4 0.021 0.001 0.186
5 0.237 0.499 0.249
6 0.500 0.754 0.377
7 0.497 0.248 0.125
8 0.993 0.279 0.873
9 0.994 0.984 0.943
10 0.036 0.960 0.812
11 0.980 0.000 0.563
12 0.015 0.017 0.689
13 0.248 0.512 0.748
14 0.504 0.763 0.877
15 0.505 0.251 0.623
16 0.753 0.506 0.501

Each line gives the elements on the shared sites in that order, the space group before relaxing if it isn't P1, the number of arrangements that symmetry makes the same as this one, the relaxed volume in Å³/atom, and the energy in meV per atom above the lowest state of LiGaPdI4 that the search found. These are the 100 lowest of the 586, in no order.

Li Pd Pd Pd Li Li Li Pd Li Pd Pd Pd Li Li Pd Li, ×1, 30.64, +58.1, left the framework
Li Pd Pd Pd Li Pd Li Li Pd Pd Pd Pd Li Li Li Li, ×1, 30.05, +42.6
Pd Li Pd Pd Li Li Li Pd Li Pd Pd Pd Li Pd Li Li, ×1, 30.21, +49.1, left the framework
Pd Pd Pd Li Li Li Li Li Pd Pd Pd Pd Pd Li Li Li, ×1, 30.08, +42.5
Pd Pd Pd Pd Li Pd Li Li Pd Li Pd Pd Li Li Li Li, ×1, 30.20, +44.9
Pd Li Pd Pd Li Pd Li Li Pd Pd Pd Pd Li Li Li Li, ×1, 30.08, +43.7
Pd Li Pd Pd Li Li Li Pd Li Pd Pd Pd Li Li Pd Li, ×1, 30.45, +42.9, left the framework
Pd Pd Pd Pd Pd Li Li Pd Li Pd Pd Li Li Li Li Li, ×1, 30.26, +53.6, left the framework
Pd Pd Pd Pd Li Li Li Pd Li Li Pd Pd Li Pd Li Li, ×1, 29.93, +53.1, left the framework
Pd Pd Pd Li Li Li Li Pd Li Pd Pd Pd Li Li Li Pd, ×1, 30.34, +54.2, left the framework
Pd Pd Pd Pd Li Li Li Li Pd Pd Li Pd Pd Li Li Li, ×1, 30.09, +41.8
Pd Pd Li Pd Li Li Pd Li Pd Pd Pd Pd Li Li Li Li, ×1, 30.12, +40.9
Pd Li Pd Li Li Li Li Pd Pd Pd Pd Pd Li Pd Li Li, ×1, 30.02, +57.4
Li Pd Pd Pd Li Li Li Pd Li Pd Pd Pd Li Pd Li Li, ×1, 30.44, +53.5, left the framework
Pd Pd Pd Pd Li Li Li Li Li Pd Pd Pd Pd Li Li Li, ×1, 30.14, +29.6, left the framework
Pd Pd Pd Pd Li Li Pd Li Pd Li Pd Pd Li Li Li Li, ×1, 30.21, +44.4
Pd Pd Pd Pd Li Li Li Li Pd Pd Pd Li Li Li Li Pd, ×1, 30.08, +41.8
Li Pd Pd Pd Li Li Pd Li Pd Pd Pd Pd Li Li Li Li, ×1, 30.14, +41.1
Pd Pd Li Pd Li Li Li Pd Li Pd Pd Pd Li Pd Li Li, ×1, 29.83, +51.8, left the framework
Pd Pd Pd Li Pd Li Li Li Pd Pd Pd Pd Li Li Li Li, ×1, 30.07, +42.3
Pd Pd Li Pd Li Pd Li Li Pd Pd Pd Pd Li Li Li Li, ×1, 30.14, +41.3
Pd Pd Li Pd Li Li Li Pd Li Pd Pd Pd Li Li Pd Li, ×1, 30.23, +38.8, left the framework
Pd Pd Pd Pd Li Li Li Pd Li Pd Pd Li Pd Li Li Li, ×1, 30.16, +53.7, left the framework
Pd Pd Pd Pd Pd Li Li Li Pd Pd Li Pd Li Li Li Li, ×1, 30.13, +42.1
Pd Pd Pd Pd Pd Li Li Li Li Pd Pd Pd Li Li Li Li, ×1, 30.01, +32.2, left the framework
Pd Li Pd Pd Li Li Pd Li Pd Pd Pd Pd Li Li Li Li, ×1, 30.12, +40.1
Pd Pd Pd Pd Li Li Li Pd Pd Pd Pd Li Li Li Li Li, ×1, 29.86, +37.3
Pd Pd Li Pd Li Li Li Pd Pd Li Pd Pd Li Pd Li Li, ×1, 30.18, +55.6, left the framework
Pd Pd Pd Pd Li Li Pd Li Li Pd Pd Pd Li Li Li Li, ×1, 29.99, +32.0, left the framework
Pd Li Pd Pd Pd Li Li Li Pd Pd Pd Pd Li Li Li Li, ×1, 30.06, +42.8
Pd Pd Li Pd Li Li Li Li Pd Pd Pd Pd Pd Li Li Li, ×1, 30.42, +40.2
Pd Pd Pd Pd Li Li Pd Li Pd Pd Li Pd Li Li Li Li, ×1, 30.18, +41.2
Pd Pd Pd Pd Li Li Li Li Pd Pd Pd Li Li Li Pd Li, ×1, 30.07, +41.7
Pd Pd Pd Pd Li Pd Li Pd Li Pd Pd Li Li Li Li Li, ×1, 30.22, +53.9, left the framework
Pd Pd Pd Pd Pd Li Li Li Pd Li Pd Pd Li Li Li Li, ×1, 30.20, +44.6
Pd Pd Pd Pd Li Li Li Li Pd Pd Pd Li Li Pd Li Li, ×1, 30.14, +40.0
Pd Pd Pd Li Li Li Pd Li Pd Pd Pd Pd Li Li Li Li, ×1, 30.09, +42.2
Li Pd Pd Pd Pd Li Li Li Pd Pd Pd Pd Li Li Li Li, ×1, 30.09, +42.0
Pd Pd Pd Pd Li Li Li Pd Li Pd Li Pd Li Li Pd Li, ×1, 30.34, +55.1, left the framework
Pd Pd Pd Pd Li Pd Li Li Pd Pd Li Pd Li Li Li Li, ×1, 30.06, +42.5
Pd Pd Pd Pd Li Pd Li Li Li Pd Pd Pd Li Li Li Li, ×1, 29.95, +32.9, left the framework
Pd Pd Pd Li Pd Li Pd Li Pd Li Pd Pd Li Li Li Li, ×1, 30.37, +57.1, left the framework
Pd Li Pd Pd Li Li Li Li Pd Pd Pd Pd Pd Li Li Li, ×1, 30.11, +41.2
Pd Pd Pd Pd Li Li Li Li Pd Pd Pd Pd Li Li Li Li, ×1, 29.77, +8.7
Pd Pd Pd Li Li Li Li Pd Li Pd Pd Pd Li Pd Li Li, ×1, 30.44, +49.6, left the framework
Pd Pd Li Pd Pd Li Li Li Pd Pd Pd Pd Li Li Li Li, ×1, 30.30, +26.9, left the framework
Pd Pd Pd Li Li Pd Li Li Pd Pd Pd Pd Li Li Li Li, ×1, 30.09, +41.7
Pd Pd Pd Pd Li Li Li Li Pd Li Pd Pd Pd Li Li Li, ×1, 30.29, +45.1
Pd Pd Pd Pd Li Li Li Pd Li Pd Li Pd Li Pd Li Li, ×1, 30.31, +54.0
Pd Li Pd Pd Li Li Li Pd Li Pd Pd Pd Li Li Li Pd, ×1, 30.33, +54.8, left the framework
Li Pd Pd Pd Li Li Li Li Pd Pd Pd Pd Pd Li Li Li, ×1, 30.10, +42.5
Pd Pd Li Pd Li Li Li Li Pd Pd Pd Pd Li Li Li Pd, ×1, 30.15, +41.0
Li Pd Pd Pd Pd Li Li Pd Li Pd Pd Pd Li Li Li Li, ×1, 30.32, +57.0, left the framework
Pd Pd Pd Li Pd Li Li Li Pd Li Pd Pd Li Pd Li Li, ×1, 30.39, +58.6, left the framework
Pd Pd Pd Pd Li Li Li Pd Li Pd Pd Li Li Pd Li Li, ×1, 30.09, +51.8
Pd Pd Pd Pd Li Pd Li Li Pd Pd Pd Li Li Li Li Li, ×1, 30.15, +41.6
Pd Pd Pd Pd Li Li Li Pd Li Pd Pd Li Li Li Pd Li, ×1, 30.24, +54.5, left the framework
Pd Pd Pd Li Li Li Li Pd Pd Pd Pd Pd Li Li Li Li, ×1, 30.30, +21.3, left the framework
Pd Pd Pd Pd Li Li Li Li Pd Pd Li Pd Li Pd Li Li, ×1, 30.15, +40.7
Pd Pd Pd Pd Li Li Li Li Li Pd Pd Pd Li Pd Li Li, ×1, 29.95, +32.3, left the framework
Li Pd Pd Pd Li Li Li Pd Li Pd Pd Pd Pd Li Li Li, ×1, 30.33, +58.7, left the framework
Pd Li Pd Pd Li Li Li Li Li Pd Pd Pd Pd Pd Li Li, ×1, 30.82, +57.9, left the framework
Pd Li Pd Pd Li Li Li Li Pd Pd Pd Pd Li Li Li Pd, ×1, 30.07, +41.4
Pd Li Pd Pd Li Pd Li Li Li Pd Pd Pd Li Li Li Pd, ×1, 30.35, +57.1, left the framework
Pd Pd Pd Li Li Li Li Li Pd Pd Pd Pd Li Li Pd Li, ×1, 30.14, +41.8
Pd Pd Pd Li Li Pd Li Pd Li Pd Pd Pd Li Li Li Li, ×1, 30.32, +54.4, left the framework
Li Pd Pd Pd Li Li Li Li Pd Pd Pd Pd Li Li Li Pd, ×1, 30.06, +42.8
Pd Pd Pd Pd Li Li Li Pd Li Pd Pd Pd Li Li Li Li, ×1, 29.76, +4.3, left the framework
Pd Li Pd Pd Li Li Li Pd Li Pd Pd Pd Pd Li Li Li, ×1, 30.36, +58.3, left the framework
Pd Pd Pd Li Li Li Li Li Pd Pd Pd Pd Li Pd Li Li, ×1, 30.16, +40.8
Pd Pd Pd Pd Li Li Li Pd Pd Pd Li Pd Li Li Li Li, ×1, 30.01, +39.1
Pd Pd Pd Pd Li Li Li Li Pd Li Pd Pd Li Li Li Pd, ×1, 30.20, +44.8
Pd Pd Pd Pd Li Pd Li Pd Li Pd Li Pd Li Li Li Li, ×1, 30.32, +53.0, left the framework
Pd Pd Pd Pd Li Li Pd Li Pd Pd Pd Li Li Li Li Li, ×1, 30.17, +40.4
Pd Pd Pd Pd Li Li Li Li Pd Pd Li Pd Li Li Pd Li, ×1, 30.08, +43.1
Pd Pd Pd Pd Li Li Li Li Li Pd Pd Pd Li Li Pd Li, ×1, 29.99, +31.9, left the framework
Pd Pd Pd Li Li Li Li Li Pd Pd Pd Pd Li Li Li Pd, ×1, 30.12, +41.6
Li Pd Pd Pd Li Li Li Li Pd Pd Pd Pd Li Pd Li Li, ×1, 30.14, +41.6
Pd Li Pd Pd Li Li Li Pd Pd Pd Pd Pd Li Li Li Li, ×1, 30.25, +37.8
Pd Li Pd Pd Li Li Li Li Pd Pd Pd Pd Li Li Pd Li, ×1, 30.11, +41.5
Pd Li Pd Pd Li Pd Li Pd Li Pd Pd Pd Li Li Li Li, ×1, 30.32, +57.7, left the framework
Pd Pd Pd Pd Li Li Li Li Pd Li Pd Pd Li Pd Li Li, ×1, 30.15, +44.5
Pd Pd Pd Pd Pd Li Li Li Pd Pd Pd Li Li Li Li Li, ×1, 30.16, +42.0
Li Pd Pd Pd Li Li Li Pd Pd Pd Pd Pd Li Li Li Li, ×1, 30.07, +39.6
Pd Li Pd Pd Li Li Li Li Pd Pd Pd Pd Li Pd Li Li, ×1, 30.11, +40.5
Pd Pd Pd Pd Li Li Li Li Li Pd Pd Pd Li Li Li Pd, ×1, 29.96, +32.1, left the framework
Pd Pd Pd Pd Li Li Li Li Pd Pd Li Pd Li Li Li Pd, ×1, 30.07, +42.2
Pd Pd Pd Pd Li Li Li Li Pd Li Pd Pd Li Li Pd Li, ×1, 30.36, +28.7
Pd Pd Pd Li Li Li Li Pd Li Pd Pd Pd Pd Li Li Li, ×1, 30.27, +54.5, left the framework
Pd Pd Pd Pd Li Li Li Pd Pd Li Pd Pd Li Li Li Li, ×1, 30.10, +34.7, left the framework
Li Pd Pd Pd Li Li Li Li Pd Pd Pd Pd Li Li Pd Li, ×1, 30.12, +41.4
Pd Pd Pd Pd Pd Li Li Pd Li Pd Li Pd Li Li Li Li, ×1, 30.39, +52.3, left the framework
Pd Pd Li Pd Li Li Li Pd Pd Pd Pd Pd Li Li Li Li, ×1, 29.69, +35.9
Pd Li Pd Pd Li Li Pd Pd Li Pd Pd Pd Li Li Li Li, ×1, 30.40, +58.8, left the framework
Pd Pd Pd Pd Li Li Li Li Pd Pd Pd Li Pd Li Li Li, ×1, 30.07, +42.4
Pd Pd Li Pd Li Li Li Li Pd Pd Pd Pd Li Li Pd Li, ×1, 30.38, +40.0
Li Pd Pd Pd Li Li Pd Pd Li Pd Pd Pd Li Li Li Li, ×1, 30.53, +55.9, left the framework
Pd Pd Pd Li Pd Li Li Pd Li Pd Pd Pd Li Li Li Li, ×1, 30.33, +56.9, left the framework
Pd Pd Li Pd Li Li Li Li Pd Pd Pd Pd Li Pd Li Li, ×1, 30.14, +40.1
Pd Pd Pd Pd Li Li Li Pd Li Pd Pd Li Li Li Li Pd, ×1, 30.21, +53.0, left the framework

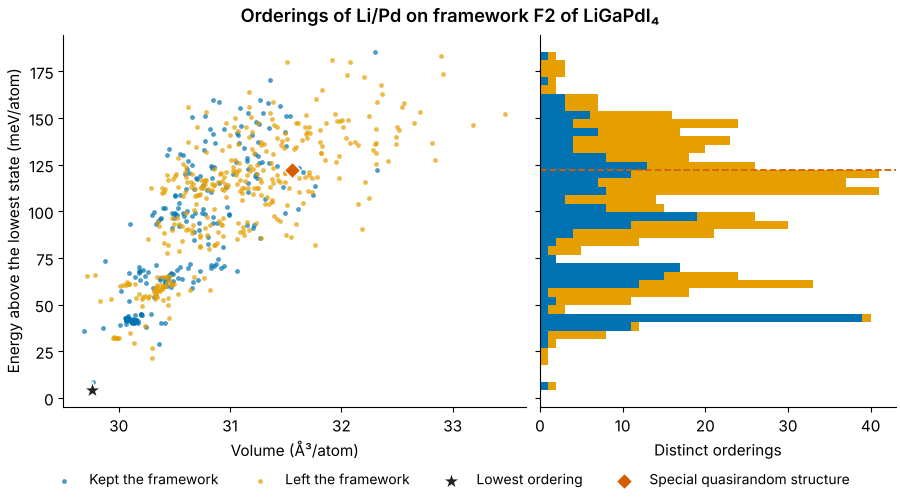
A sample of 586 orderings of Li/Pd in the 56-atom cell of framework F2, weighted towards low energies, lies from +4.3 to +185.6 meV/atom once relaxed. The special quasirandom structure lies at +122.4. In 355 the atoms left the framework.
